# Powder patterns and thermal motion: ZrBClO3, polymorph S1

DFT here is VASP in r²SCAN+rVV10.

The nominal charges in ZrBClO3 are Zr +4, B +3, Cl -1 and O -2.

The phonons here are calculated in the learned interatomic potential that was used for the structure search.

A powder pattern is how a laboratory would recognise the phase. The lines' places follow from the cell by Bragg's law, λ = 2d sin θ, and their strengths from the structure factor F = Σ f·exp(−2π² g·U·g)·exp(2πi g·r), summed over the atoms. Here g is the reciprocal vector of length 1/d, r an atom's place, U its tensor of mean square displacements, and f its scattering strength. For X-rays f starts at the atomic number and falls with sin θ/λ, and for neutrons it's a fixed length, which doesn't grow with the atomic number. Both come from standard tables for neutral, natural atoms. The wavelength is set to λ = 1.5406 Å (copper Kα₁) throughout.

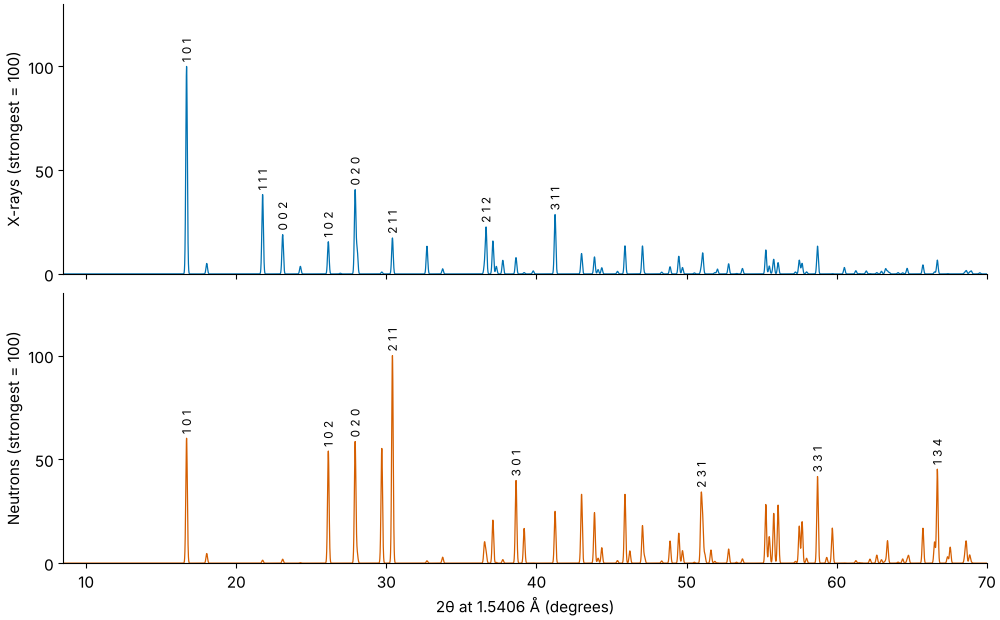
The calculated powder pattern of S1, for X-rays (top) and neutrons (bottom). Lines are given a full width of 0.12°, and some strong peaks are labelled, in the conventional cell of S1, by the reflection that adds the most at their top.

## Polymorph S1

DFT's static cell, in Pnma, has a = 7.282, b = 6.381 and c = 7.693 Å, with α = 90.0°, β = 90.0° and γ = 90.0°. The thermal strain comes from the learned potential's phonons in twelve strained cells. To first order it is the elastic compliance times Σ E·γ/V, where E is a mode's energy with its zero-point part, γ its Grüneisen tensor and V the volume. At 300 K that gives 0.64%, 0.08% and 0.05% along a, b and c. The cell then has a = 7.328, b = 6.386 and c = 7.697 Å, with α = 90.0°, β = 90.0° and γ = 90.0°, which is 0.8% larger in volume. The fractional coordinates are left as DFT's.

### Thermal motion

An atom of mass m has U = Σ E·e·e*/(m·ω²), averaged over the mesh's wave vectors and summed over the branches, where E is a mode's energy with its zero-point part and e the atom's part of its eigenvector. These come from the learned potential's harmonic phonons, on a mesh of 10×8×8. A finite mesh misses a little of the longest waves' motion. At 300 K the distinct sites have the following, in Å², with B = 8π²U for the mean.

| Element and Wyckoff letter | x | y | z | Least U | Middle | Greatest | Mean U | B |
| --- | --- | --- | --- | --- | --- | --- | --- | --- |
| B c | 0.2952 | 0.7500 | 0.6562 | 0.0046 | 0.0054 | 0.0103 | 0.0068 | 0.54 |
| O d | 0.1370 | 0.0739 | 0.0742 | 0.0040 | 0.0072 | 0.0156 | 0.0089 | 0.70 |
| O c | 0.3008 | 0.2500 | 0.3032 | 0.0052 | 0.0107 | 0.0189 | 0.0116 | 0.92 |
| Cl c | 0.4411 | 0.7500 | 0.1564 | 0.0069 | 0.0177 | 0.0185 | 0.0144 | 1.14 |
| Zr c | 0.9048 | 0.2500 | 0.9639 | 0.0033 | 0.0049 | 0.0061 | 0.0048 | 0.38 |

| T (K) | Mean U of B | Mean U of O | Mean U of Cl | Mean U of Zr |
| --- | --- | --- | --- | --- |
| 0 | 0.0028 | 0.0035 | 0.0036 | 0.0011 |
| 100 | 0.0036 | 0.0047 | 0.0057 | 0.0019 |
| 200 | 0.0051 | 0.0071 | 0.0099 | 0.0033 |
| 300 | 0.0068 | 0.0098 | 0.0144 | 0.0048 |
| 400 | 0.0085 | 0.0127 | 0.0190 | 0.0063 |
| 600 | 0.0122 | 0.0185 | 0.0282 | 0.0093 |
| 900 | 0.0178 | 0.0274 | 0.0421 | 0.0139 |

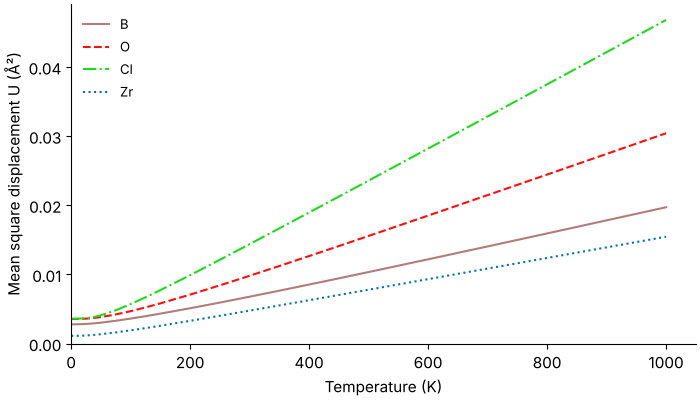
The harmonic mean square displacement along one direction in S1, averaged over directions and over each element's atoms. What remains at 0 K is zero-point motion.

### The strongest X-ray line, worked through

For 1 0 1, d = 5.3074 Å, so 2θ = 16.69° and sin θ/λ = 0.0942 per Å. Each element's sum is over its atoms in the calculated cell of 24, and holds their phases and thermal factors.

| Element | f (electrons) | Sum, real part | Imaginary part |
| --- | --- | --- | --- |
| B | 4.15 | 0.614 | 0.000 |
| O | 7.32 | 5.006 | 0.000 |
| Cl | 15.41 | −2.055 | 0.000 |
| Zr | 36.69 | 3.208 | 0.000 |

Adding f times each sum gives |F| = 125.2 electrons. The line's strength is |F|² times the number of equivalent reflections, 4, times the Lorentz and polarisation factor (1 + cos²2θ)/(sin²θ·cos θ) = 92.0. Neutrons have the same form without the factor 1 + cos²2θ.

### Lines

From 2θ = 3.1° to 70°, 73 distinct reflections reach 1% of the strongest for X-rays or for neutrons. Reflections that overlap are listed apart.

| h k l | d (Å) | 2θ (°) | Equivalents | X-ray F (electrons) | X-ray strength (strongest = 100) | Neutron F (fm) | Neutron strength (strongest = 100) |
| --- | --- | --- | --- | --- | --- | --- | --- |
| 1 0 1 | 5.3074 | 16.69 | 4 | 125.2 | 100.0 | 35.6 | 60.2 |
| 0 1 1 | 4.9147 | 18.03 | 4 | 30.5 | 5.0 | 10.7 | 4.6 |
| 1 1 1 | 4.0817 | 21.76 | 8 | 72.0 | 38.3 | 5.0 | 1.4 |
| 0 0 2 | 3.8484 | 23.09 | 2 | 107.9 | 19.0 | 12.3 | 1.9 |
| 2 0 0 | 3.6641 | 24.27 | 2 | 49.9 | 3.7 | 4.7 | 0.2 |
| 1 0 2 | 3.4072 | 26.13 | 4 | 78.6 | 15.5 | 52.1 | 54.0 |
| 0 2 0 | 3.1930 | 27.92 | 2 | 191.9 | 40.2 | 81.7 | 58.4 |
| 2 1 0 | 3.1781 | 28.05 | 4 | 73.7 | 11.7 | 16.7 | 4.9 |
| 1 1 2 | 3.0061 | 29.70 | 8 | 15.6 | 0.9 | 42.1 | 55.3 |
| 2 1 1 | 2.9376 | 30.40 | 8 | 69.0 | 17.3 | 57.9 | 100.0 |
| 1 2 1 | 2.7360 | 32.70 | 8 | 65.5 | 13.3 | 6.6 | 1.1 |
| 2 0 2 | 2.6537 | 33.75 | 4 | 41.3 | 2.5 | 15.3 | 2.9 |
| 0 2 2 | 2.4573 | 36.54 | 4 | 57.1 | 4.0 | 30.2 | 9.7 |
| 2 1 2 | 2.4505 | 36.64 | 8 | 95.5 | 22.2 | 15.3 | 5.0 |
| 1 0 3 | 2.4215 | 37.10 | 4 | 115.9 | 15.9 | 44.8 | 20.7 |
| 2 2 0 | 2.4072 | 37.32 | 4 | 55.9 | 3.6 | 5.8 | 0.3 |
| 0 1 3 | 2.3807 | 37.76 | 4 | 75.9 | 6.6 | 13.1 | 1.7 |
| 1 2 2 | 2.3298 | 38.61 | 8 | 25.7 | 1.4 | 7.7 | 1.1 |
| 3 0 1 | 2.3283 | 38.64 | 4 | 78.2 | 6.6 | 63.6 | 38.8 |
| 2 2 1 | 2.2975 | 39.18 | 8 | 17.5 | 0.6 | 29.9 | 16.7 |
| 1 1 3 | 2.2642 | 39.78 | 8 | 27.1 | 1.5 | 2.1 | 0.1 |
| 3 1 1 | 2.1875 | 41.24 | 8 | 123.8 | 28.7 | 38.3 | 25.0 |
| 2 0 3 | 2.1016 | 43.00 | 4 | 107.5 | 9.8 | 64.7 | 33.2 |
| 3 0 2 | 2.0624 | 43.86 | 4 | 100.4 | 8.2 | 56.4 | 24.4 |
| 0 3 1 | 2.0517 | 44.10 | 4 | 51.0 | 2.1 | 17.7 | 2.4 |
| 2 2 2 | 2.0409 | 44.35 | 8 | 43.4 | 3.0 | 22.3 | 7.4 |
| 2 1 3 | 1.9963 | 45.39 | 8 | 28.7 | 1.2 | 9.3 | 1.2 |
| 1 3 1 | 1.9757 | 45.90 | 8 | 96.0 | 13.5 | 48.4 | 33.1 |
| 3 1 2 | 1.9626 | 46.22 | 8 | 1.7 | 0.0 | 20.5 | 5.9 |
| 1 2 3 | 1.9294 | 47.06 | 8 | 98.5 | 13.5 | 36.5 | 18.0 |
| 0 0 4 | 1.9242 | 47.20 | 2 | 29.5 | 0.3 | 30.0 | 3.0 |
| 3 2 1 | 1.8813 | 48.34 | 8 | 25.7 | 0.9 | 9.0 | 1.1 |
| 1 0 4 | 1.8611 | 48.90 | 4 | 73.7 | 3.5 | 41.0 | 10.6 |
| 2 3 0 | 1.8406 | 49.48 | 4 | 117.2 | 8.5 | 48.1 | 14.4 |
| 4 0 0 | 1.8321 | 49.73 | 2 | 100.4 | 3.1 | 44.2 | 6.0 |
| 2 3 1 | 1.7901 | 50.97 | 8 | 46.9 | 2.5 | 51.4 | 31.3 |
| 1 1 4 | 1.7868 | 51.08 | 8 | 92.3 | 9.8 | 40.0 | 18.9 |
| 4 0 1 | 1.7823 | 51.21 | 4 | 9.6 | 0.1 | 26.5 | 4.1 |
| 3 0 3 | 1.7691 | 51.62 | 4 | 8.7 | 0.0 | 33.1 | 6.3 |
| 2 2 3 | 1.7555 | 52.05 | 8 | 46.2 | 2.4 | 3.9 | 0.2 |
| 3 2 2 | 1.7324 | 52.80 | 8 | 67.6 | 4.9 | 24.7 | 6.8 |
| 3 1 3 | 1.7049 | 53.72 | 8 | 50.5 | 2.6 | 13.6 | 2.0 |
| 2 3 2 | 1.6605 | 55.28 | 8 | 109.6 | 11.6 | 52.2 | 28.3 |
| 4 0 2 | 1.6542 | 55.51 | 4 | 89.5 | 3.8 | 49.8 | 12.8 |
| 2 1 4 | 1.6460 | 55.81 | 8 | 84.5 | 6.7 | 48.3 | 23.8 |
| 0 3 3 | 1.6382 | 56.10 | 4 | 108.3 | 5.5 | 74.2 | 28.0 |
| 4 1 2 | 1.6013 | 57.51 | 8 | 86.1 | 6.5 | 42.7 | 17.8 |
| 0 4 0 | 1.5965 | 57.70 | 2 | 149.5 | 4.9 | 90.4 | 19.8 |
| 4 2 0 | 1.5891 | 57.99 | 4 | 47.9 | 1.0 | 22.2 | 2.4 |
| 3 3 1 | 1.5710 | 58.72 | 8 | 126.3 | 13.4 | 66.5 | 41.8 |
| 4 2 1 | 1.5562 | 59.34 | 8 | 2.7 | 0.0 | 17.2 | 2.8 |
| 3 2 3 | 1.5475 | 59.71 | 8 | 13.7 | 0.2 | 42.8 | 16.9 |
| 1 4 1 | 1.5288 | 60.51 | 8 | 62.9 | 3.1 | 3.1 | 0.1 |
| 3 0 4 | 1.5116 | 61.28 | 4 | 63.8 | 1.6 | 16.6 | 1.2 |
| 0 1 5 | 1.4965 | 61.96 | 4 | 57.6 | 1.2 | 0.7 | 0.0 |
| 4 0 3 | 1.4909 | 62.22 | 4 | 20.4 | 0.2 | 21.1 | 1.9 |
| 3 3 2 | 1.4812 | 62.67 | 8 | 29.3 | 0.6 | 21.2 | 3.9 |
| 0 4 2 | 1.4747 | 62.98 | 4 | 59.6 | 1.3 | 19.8 | 1.7 |
| 4 2 2 | 1.4688 | 63.26 | 8 | 59.2 | 2.5 | 11.1 | 1.0 |
| 1 1 5 | 1.4662 | 63.38 | 8 | 43.4 | 1.3 | 35.7 | 10.8 |
| 1 4 2 | 1.4457 | 64.39 | 8 | 28.2 | 0.5 | 15.8 | 2.0 |
| 5 0 1 | 1.4398 | 64.69 | 4 | 89.1 | 2.7 | 18.7 | 1.4 |
| 2 4 1 | 1.4378 | 64.79 | 8 | 3.8 | 0.0 | 20.8 | 3.5 |
| 2 0 5 | 1.4192 | 65.74 | 4 | 115.4 | 4.4 | 64.9 | 16.8 |
| 5 1 1 | 1.4045 | 66.52 | 8 | 38.8 | 1.0 | 35.9 | 10.2 |
| 1 3 4 | 1.4011 | 66.70 | 8 | 102.5 | 6.7 | 76.0 | 45.3 |
| 4 3 0 | 1.3886 | 67.38 | 4 | 22.3 | 0.2 | 28.2 | 3.1 |
| 2 1 5 | 1.3854 | 67.56 | 8 | 3.9 | 0.0 | 31.6 | 7.7 |
| 2 4 2 | 1.3680 | 68.54 | 8 | 33.5 | 0.7 | 20.8 | 3.3 |
| 4 3 1 | 1.3665 | 68.62 | 8 | 29.3 | 0.5 | 32.8 | 8.1 |
| 3 2 4 | 1.3662 | 68.64 | 8 | 41.7 | 1.0 | 16.0 | 1.9 |
| 1 2 5 | 1.3625 | 68.86 | 8 | 38.2 | 0.9 | 22.9 | 3.9 |
| 3 3 3 | 1.3606 | 68.97 | 8 | 48.6 | 1.4 | 7.8 | 0.5 |

## Limits

Texture, absorption, anomalous scattering and diffuse scattering are left out. Neutrons are strongly absorbed by natural B, and that absorption is left out. With the force constants interpolated between the supercell's own wave vectors, S1 has imaginary modes down to 0.15i THz, which are left out of any sum that meets them. At q = (−2/29, 1/29, 2/29) in the conventional cell's reciprocal axes, interpolation gives 0.15i THz, and a supercell that holds that wave vector gives 0.27 THz. So that mode is an artefact of the interpolation. No separate long-range electric term is added to the phonons, so the splitting of longitudinal from transverse optical modes is missing at Γ and rough near it.
